# Charges and bonding: Tl2GaRhF6, polymorph S1

The nominal charges in Tl2GaRhF6 are Tl +1, Ga +1, Rh +3 and F -1.

It is one ordered structure, in space group P-1.

Bader's analysis divides space at the surfaces across which the electron density has no gradient, so that each nucleus has a basin. The basins were found in the density of all electrons, rebuilt from the projector-augmented waves, with the weights of Yu and Trinkle in critic2. The smooth valence density was then added up in them, since a grid can't resolve the cusps at the nuclei.

The cell has 40 atoms, and these vectors in Å, which fix the axes x, y and z and all fractional coordinates: a₁ = (5.5525, 0.0125, -0.0151); a₂ = (-0.6693, 10.3721, 0.0231); a₃ = (-1.0840, -2.9509, 10.7336). The density is that of r²SCAN+rVV10 in VASP at 600 eV, on a 3×2×2 mesh of k-points, and is tabulated on a grid of 96×180×192 points.

```
       N       E                     dE             d eps       ncg     rms          rms(c)
DAV:   1    -0.708599517475E+03   -0.70860E+03   -0.83239E+00  5416   0.216E+01    0.450E+00
DAV:   2    -0.708441570139E+03    0.15795E+00   -0.22287E+00  5328   0.129E+01    0.301E+00
DAV:   3    -0.708444511367E+03   -0.29412E-02   -0.41522E-01  6928   0.406E+00    0.250E+00
DAV:   4    -0.708430335764E+03    0.14176E-01   -0.80296E-02  7096   0.197E+00    0.238E+00
DAV:   5    -0.708428978029E+03    0.13577E-02   -0.23739E-02  7392   0.656E-01    0.209E+00
DAV:   6    -0.708426011571E+03    0.29665E-02   -0.15927E-02  6872   0.720E-01    0.841E-01
DAV:   7    -0.708422206743E+03    0.38048E-02   -0.94580E-03  6808   0.627E-01    0.277E-01
DAV:   8    -0.708422920945E+03   -0.71420E-03   -0.32383E-03  6312   0.315E-01    0.183E-01
DAV:   9    -0.708422698887E+03    0.22206E-03   -0.86332E-04  7000   0.132E-01    0.119E-01
DAV:  10    -0.708422484902E+03    0.21398E-03   -0.26729E-04  5648   0.779E-02    0.298E-02
DAV:  11    -0.708422556634E+03   -0.71732E-04   -0.74126E-05  3968   0.624E-02    0.476E-02
DAV:  12    -0.708422468042E+03    0.88592E-04   -0.31768E-05  3352   0.289E-02    0.173E-02
DAV:  13    -0.708422445367E+03    0.22675E-04   -0.11192E-05  3032   0.241E-02    0.519E-03
DAV:  14    -0.708422450745E+03   -0.53777E-05   -0.54992E-06  2880   0.177E-02
   1 F= -.70842245E+03 E0= -.70842245E+03  d E =-.261069E-99
```

This is critic2's table, with the atoms in order of atomic number. Volumes are in bohr³, each of 0.14818 Å³. The last column has the valence electrons in each basin, and the columns cp, ncp and mult, which label the sites, aren't used. Nor are Pop and Lap, the sums of the whole density and its Laplacian, which the cusps spoil.

```
* Integrated atomic properties
# Integrable properties 1 to 4
# Id   cp   ncp   Name  Z   mult     Volume            Pop             Lap          electrons
  1    1    1      F    9   --   8.50870815E+01  9.67619659E+00 -6.49574453E-01  7.71222085E+00
  2    2    1      F    9   --   8.50870815E+01  9.67619659E+00 -6.49574453E-01  7.71222085E+00
  3    3    2      F    9   --   8.55525847E+01  9.80368153E+00  4.60828737E-01  7.76109824E+00
  4    4    2      F    9   --   8.55525847E+01  9.80368153E+00  4.60828733E-01  7.76109824E+00
  5    5    3      F    9   --   8.06586374E+01  9.72101357E+00  2.27374142E+01  7.73143112E+00
  6    6    3      F    9   --   8.06586374E+01  9.72101357E+00  2.27374142E+01  7.73143112E+00
  7    7    4      F    9   --   9.40924426E+01  9.77937370E+00 -1.07613326E+00  7.78294539E+00
  8    8    4      F    9   --   9.40924426E+01  9.77937370E+00 -1.07613325E+00  7.78294539E+00
  9    9    5      F    9   --   9.49707210E+01  9.74595975E+00 -2.89439443E-01  7.76011170E+00
  10   10   5      F    9   --   9.49707210E+01  9.74595975E+00 -2.89439449E-01  7.76011170E+00
  11   11   6      F    9   --   8.76997380E+01  9.76302983E+00 -1.45560394E+00  7.76973141E+00
  12   12   6      F    9   --   8.76997380E+01  9.76302983E+00 -1.45560394E+00  7.76973141E+00
  13   13   7      F    9   --   8.47506542E+01  9.72131872E+00  2.91963891E+00  7.72978130E+00
  14   14   7      F    9   --   8.47506542E+01  9.72131872E+00  2.91963891E+00  7.72978130E+00
  15   15   8      F    9   --   8.01986578E+01  9.87550503E+00  3.22549929E+00  7.75780119E+00
  16   16   8      F    9   --   8.01986578E+01  9.87550503E+00  3.22549928E+00  7.75780119E+00
  17   17   9      F    9   --   9.71245256E+01  9.72982539E+00  3.97765577E+01  7.72209723E+00
  18   18   9      F    9   --   9.71245256E+01  9.72982539E+00  3.97765577E+01  7.72209723E+00
  19   19   10     F    9   --   9.96838877E+01  9.79137818E+00 -4.98652384E-01  7.78237496E+00
  20   20   10     F    9   --   9.96838877E+01  9.79137818E+00 -4.98652392E-01  7.78237496E+00
  21   21   11     F    9   --   9.24321648E+01  9.74225211E+00 -1.27330177E+00  7.76711555E+00
  22   22   11     F    9   --   9.24321648E+01  9.74225211E+00 -1.27330177E+00  7.76711555E+00
  23   23   12     F    9   --   9.64586578E+01  9.79688563E+00  4.19950104E+00  7.78591231E+00
  24   24   12     F    9   --   9.64586578E+01  9.79688563E+00  4.19950105E+00  7.78591231E+00
  25   25   13     Ga   31  --   4.42744656E+01  6.18251748E+01 -7.66065179E+01  1.08195788E+01
  26   26   14     Ga   31  --   4.45768520E+01  6.18514927E+01  2.77856483E+00  1.08454455E+01
  27   27   15     Ga   31  --   4.36966841E+01  6.18362948E+01 -5.07310422E+01  1.08306286E+01
  28   28   16     Ga   31  --   4.43191591E+01  6.18409031E+01  3.51649057E-01  1.08351093E+01
  29   29   17     Rh   45  --   1.09227097E+02  4.27376913E+01  9.79432588E-01  1.63180520E+01
  30   30   17     Rh   45  --   1.09227097E+02  4.27376913E+01  9.79432597E-01  1.63180520E+01
  31   31   18     Rh   45  --   1.13014531E+02  4.27853391E+01 -1.33294825E-01  1.63275953E+01
  32   32   18     Rh   45  --   1.13014531E+02  4.27853391E+01 -1.33294824E-01  1.63275953E+01
  33   33   19     Tl   81  --   1.71614309E+02  8.51488660E+01 -4.25116626E+00  1.41312616E+01
  34   34   19     Tl   81  --   1.71614309E+02  8.51488660E+01 -4.25116626E+00  1.41312616E+01
  35   35   20     Tl   81  --   1.74671804E+02  8.10295491E+01 -5.39158112E+00  1.41191504E+01
  36   36   21     Tl   81  --   1.63500222E+02  7.46692937E+01  2.77489042E+00  1.42548064E+01
  37   37   22     Tl   81  --   1.87486878E+02  7.55910377E+01  4.86576869E-02  1.41211285E+01
  38   38   22     Tl   81  --   1.87486878E+02  7.55910377E+01  4.86576843E-02  1.41211285E+01
  39   39   20     Tl   81  --   1.74671804E+02  8.10295491E+01 -5.39158112E+00  1.41191504E+01
  40   40   21     Tl   81  --   1.63500222E+02  7.46692937E+01  2.77489040E+00  1.42548064E+01
------------------------------------------------------------------------------------------------
  Sum                            4.17331635E+03  1.28557026E+03 -1.72659664E-10  4.07999993E+02
```

critic2 took 10.9 s, reading the grids included, with 16 threads (AMD EPYC).

The basins hold 408.000 of the cell's 408 valence electrons, and fill 618.42 of its 618.42 Å³. An atom's charge is the valence count that the calculation gives it, less the electrons N in its basin. Its radius is that of a sphere of the basin's volume.

| Site | Atoms | Fractional position | Valence | N | Charge (e) | Volume (Å³) | Radius (Å) |
| --- | --- | --- | --- | --- | --- | --- | --- |
| Tl1 | 2 | 0.541 0.932 0.197 | 15 | 14.131 | +0.869 | 25.43 | 1.82 |
| Tl2 | 2 | 0.968 0.316 0.845 | 15 | 14.119 | +0.881 | 25.88 | 1.84 |
| Tl3 | 2 | 0.505 0.270 0.237 | 15 | 14.255 | +0.745 | 24.23 | 1.80 |
| Tl4 | 2 | 0.547 0.250 0.586 | 15 | 14.121 | +0.879 | 27.78 | 1.88 |
| Ga1 | 1 | 0.000 0.500 0.500 | 13 | 10.820 | +2.180 | 6.56 | 1.16 |
| Ga2 | 1 | 0.000 0.000 0.500 | 13 | 10.845 | +2.155 | 6.61 | 1.16 |
| Ga3 | 1 | 0.000 0.000 0.000 | 13 | 10.831 | +2.169 | 6.48 | 1.16 |
| Ga4 | 1 | 0.500 0.500 0.000 | 13 | 10.835 | +2.165 | 6.57 | 1.16 |
| Rh1 | 2 | 0.117 0.186 0.315 | 17 | 16.318 | +0.682 | 16.19 | 1.57 |
| Rh2 | 2 | 0.068 0.673 0.816 | 17 | 16.328 | +0.672 | 16.75 | 1.59 |
| F1 | 2 | 0.170 0.342 0.471 | 7 | 7.712 | -0.712 | 12.61 | 1.44 |
| F2 | 2 | 0.824 0.110 0.410 | 7 | 7.761 | -0.761 | 12.68 | 1.45 |
| F3 | 2 | 0.031 0.013 0.175 | 7 | 7.731 | -0.731 | 11.95 | 1.42 |
| F4 | 2 | 0.101 0.148 0.635 | 7 | 7.783 | -0.783 | 13.94 | 1.49 |
| F5 | 2 | 0.299 0.598 0.540 | 7 | 7.760 | -0.760 | 14.07 | 1.50 |
| F6 | 2 | 0.721 0.961 0.575 | 7 | 7.770 | -0.770 | 13.00 | 1.46 |
| F7 | 2 | 0.137 0.832 0.972 | 7 | 7.730 | -0.730 | 12.56 | 1.44 |
| F8 | 2 | 0.200 0.550 0.937 | 7 | 7.758 | -0.758 | 11.88 | 1.42 |
| F9 | 2 | 0.998 0.501 0.673 | 7 | 7.722 | -0.722 | 14.39 | 1.51 |
| F10 | 2 | 0.677 0.578 0.894 | 7 | 7.782 | -0.782 | 14.77 | 1.52 |
| F11 | 2 | 0.307 0.088 0.019 | 7 | 7.767 | -0.767 | 13.70 | 1.48 |
| F12 | 2 | 0.551 0.663 0.126 | 7 | 7.786 | -0.786 | 14.29 | 1.51 |

For an error bar the charges were found again in r²SCAN with lighter settings: 500 eV, a 2×2×1 mesh, a grid of 80×144×160 points and no rVV10.

```
* Integrated atomic properties
# Integrable properties 1 to 4
# Id   cp   ncp   Name  Z   mult     Volume            Pop             Lap          electrons
  1    1    1      F    9   --   8.47136538E+01  9.67861349E+00 -1.32134768E+00  7.71106633E+00
  2    2    1      F    9   --   8.47136538E+01  9.67861349E+00 -1.32134768E+00  7.71106633E+00
  3    3    2      F    9   --   8.54750323E+01  9.79800288E+00 -2.28566882E-01  7.76194619E+00
  4    4    2      F    9   --   8.54750323E+01  9.79800288E+00 -2.28566891E-01  7.76194619E+00
  5    5    3      F    9   --   8.04850979E+01  9.71880206E+00 -3.16504872E+01  7.72972130E+00
  6    6    3      F    9   --   8.04850979E+01  9.71880206E+00 -3.16504872E+01  7.72972130E+00
  7    7    4      F    9   --   9.41000923E+01  9.74405975E+00 -6.79155347E+00  7.78212458E+00
  8    8    4      F    9   --   9.41000923E+01  9.74405975E+00 -6.79155347E+00  7.78212458E+00
  9    9    5      F    9   --   9.49930910E+01  9.77722048E+00  2.39227281E+00  7.76105082E+00
  10   10   5      F    9   --   9.49930910E+01  9.77722048E+00  2.39227280E+00  7.76105082E+00
  11   11   6      F    9   --   8.76633770E+01  9.74839059E+00  7.43439594E-01  7.77028165E+00
  12   12   6      F    9   --   8.76633770E+01  9.74839059E+00  7.43439599E-01  7.77028165E+00
  13   13   7      F    9   --   8.45782478E+01  9.72676016E+00  6.37398319E+00  7.72867835E+00
  14   14   7      F    9   --   8.45782478E+01  9.72676016E+00  6.37398319E+00  7.72867835E+00
  15   15   8      F    9   --   8.02484695E+01  9.87902676E+00 -3.24492276E+00  7.75999272E+00
  16   16   8      F    9   --   8.02484695E+01  9.87902676E+00 -3.24492274E+00  7.75999272E+00
  17   17   9      F    9   --   9.60321086E+01  9.71423309E+00 -3.21385616E+01  7.72078826E+00
  18   18   9      F    9   --   9.60321086E+01  9.71423309E+00 -3.21385616E+01  7.72078826E+00
  19   19   10     F    9   --   9.92268320E+01  9.84298675E+00  1.11043653E+00  7.78094625E+00
  20   20   10     F    9   --   9.92268320E+01  9.84298675E+00  1.11043653E+00  7.78094625E+00
  21   21   11     F    9   --   9.25543188E+01  9.72985685E+00 -4.49185865E+00  7.76687630E+00
  22   22   11     F    9   --   9.25543188E+01  9.72985685E+00 -4.49185865E+00  7.76687630E+00
  23   23   12     F    9   --   9.62788087E+01  9.77089474E+00  1.32128603E+01  7.78591094E+00
  24   24   12     F    9   --   9.62788087E+01  9.77089474E+00  1.32128603E+01  7.78591094E+00
  25   25   13     Ga   31  --   4.43850283E+01  8.95066987E+01  7.75510307E+01  1.08219967E+01
  26   26   14     Ga   31  --   4.46658101E+01  8.95326379E+01 -3.68626361E-02  1.08473337E+01
  27   27   15     Ga   31  --   4.37864393E+01  8.95184677E+01  5.27137911E+01  1.08335512E+01
  28   28   16     Ga   31  --   4.43777753E+01  8.95212031E+01 -1.01217542E+01  1.08363069E+01
  29   29   17     Rh   45  --   1.09183434E+02  4.26016486E+01 -3.94515662E+00  1.63133179E+01
  30   30   17     Rh   45  --   1.09183434E+02  4.26016486E+01 -3.94515661E+00  1.63133179E+01
  31   31   18     Rh   45  --   1.13074003E+02  4.26328400E+01  3.88810113E+00  1.63243045E+01
  32   32   18     Rh   45  --   1.13074003E+02  4.26328400E+01  3.88810113E+00  1.63243045E+01
  33   33   19     Tl   81  --   1.71977137E+02  7.51288478E+01  2.61124527E-01  1.41350659E+01
  34   34   19     Tl   81  --   1.71977137E+02  7.51288478E+01  2.61124526E-01  1.41350659E+01
  35   35   20     Tl   81  --   1.74701277E+02  7.41455805E+01  2.15390667E+00  1.41177767E+01
  36   36   21     Tl   81  --   1.64970567E+02  8.01777996E+01 -1.98459377E+00  1.42591031E+01
  37   37   22     Tl   81  --   1.87302246E+02  8.04286001E+01 -3.98807325E+00  1.41207796E+01
  38   38   22     Tl   81  --   1.87302246E+02  8.04286001E+01 -3.98807324E+00  1.41207796E+01
  39   39   20     Tl   81  --   1.74701277E+02  7.41455805E+01  2.15390667E+00  1.41177767E+01
  40   40   21     Tl   81  --   1.64970567E+02  8.01777996E+01 -1.98459375E+00  1.42591031E+01
  41    --   --    ??   --  --   4.92854906E-01  6.79206110E-04 -4.04105325E-01  6.79164733E-04
  42    --   --    ??   --  --   4.92854906E-01  6.79206110E-04 -4.04105325E-01  6.79164733E-04
------------------------------------------------------------------------------------------------
  Sum                            4.17331635E+03  1.38256869E+03 -3.65011021E-10  4.08000009E+02
```

critic2 took 7.0 s, reading the grids included, with 16 threads (AMD EPYC).

Then they were found with those settings in the hybrid HSE06.

```
       N       E                     dE             d eps       ncg     rms          rms(c)
DAV:   1    -0.218606847565E+03   -0.21861E+03   -0.53864E+00  2700   0.135E+01    0.370E+00
DAV:   2    -0.218727970996E+03   -0.12112E+00   -0.74671E-01  2524   0.513E+00    0.296E+00
DAV:   3    -0.218732750766E+03   -0.47798E-02   -0.83417E-02  3212   0.137E+00    0.250E+00
DAV:   4    -0.218728506451E+03    0.42443E-02   -0.58629E-03  1556   0.446E-01    0.193E+00
DAV:   5    -0.218725773345E+03    0.27331E-02   -0.19178E-03  1124   0.301E-01    0.146E+00
DAV:   6    -0.218724471711E+03    0.13016E-02   -0.16968E-03  1104   0.251E-01    0.110E+00
DAV:   7    -0.218723946918E+03    0.52479E-03   -0.16318E-03  1096   0.232E-01    0.830E-01
DAV:   8    -0.218723731210E+03    0.21571E-03   -0.10958E-03   996   0.222E-01    0.628E-01
DAV:   9    -0.218723655425E+03    0.75785E-04   -0.92391E-04   972   0.191E-01    0.479E-01
DAV:  10    -0.218723638393E+03    0.17033E-04   -0.73933E-04   952   0.176E-01    0.366E-01
DAV:  11    -0.218723647151E+03   -0.87586E-05   -0.59834E-04   944   0.156E-01    0.282E-01
DAV:  12    -0.218723666597E+03   -0.19446E-04   -0.47107E-04   928   0.140E-01    0.217E-01
DAV:  13    -0.218723690172E+03   -0.23574E-04   -0.37622E-04   920   0.124E-01    0.170E-01
DAV:  14    -0.218723713234E+03   -0.23062E-04   -0.29626E-04   916   0.111E-01
   1 F= -.21872371E+03 E0= -.21872371E+03  d E =-.133215E-16
```

```
* Integrated atomic properties
# Integrable properties 1 to 4
# Id   cp   ncp   Name  Z   mult     Volume            Pop             Lap          electrons
  1    1    1      F    9   --   8.49374224E+01  9.69233275E+00 -1.20917480E+00  7.72439276E+00
  2    2    1      F    9   --   8.49374216E+01  9.69233276E+00 -1.20917531E+00  7.72439276E+00
  3    3    2      F    9   --   8.58568714E+01  9.81254458E+00 -3.40749220E-01  7.77610772E+00
  4    4    2      F    9   --   8.58568716E+01  9.81254458E+00 -3.40749391E-01  7.77610772E+00
  5    5    3      F    9   --   8.07843739E+01  9.73362617E+00 -3.42698203E+01  7.74418663E+00
  6    6    3      F    9   --   8.07843738E+01  9.73362616E+00 -3.42698176E+01  7.74418664E+00
  7    7    4      F    9   --   9.44763259E+01  9.75856688E+00 -6.64338957E+00  7.79636145E+00
  8    8    4      F    9   --   9.44763270E+01  9.75856688E+00 -6.64338822E+00  7.79636146E+00
  9    9    5      F    9   --   9.54185382E+01  9.79019904E+00  2.18158790E+00  7.77374950E+00
  10   10   5      F    9   --   9.54185382E+01  9.79019904E+00  2.18158867E+00  7.77374950E+00
  11   11   6      F    9   --   8.80288163E+01  9.76358855E+00 -1.50909161E-01  7.78507390E+00
  12   12   6      F    9   --   8.80288164E+01  9.76358859E+00 -1.50911394E-01  7.78507392E+00
  13   13   7      F    9   --   8.49199945E+01  9.74105109E+00  6.69531071E+00  7.74266502E+00
  14   14   7      F    9   --   8.49199945E+01  9.74105111E+00  6.69530722E+00  7.74266503E+00
  15   15   8      F    9   --   8.05250149E+01  9.89142524E+00 -3.15320666E+00  7.77223385E+00
  16   16   8      F    9   --   8.05250159E+01  9.89142526E+00 -3.15320459E+00  7.77223387E+00
  17   17   9      F    9   --   9.64732620E+01  9.72887452E+00 -4.03586126E+01  7.73512473E+00
  18   18   9      F    9   --   9.64732630E+01  9.72887454E+00 -4.03586514E+01  7.73512474E+00
  19   19   10     F    9   --   9.97002125E+01  9.85658289E+00  3.90962888E-01  7.79449105E+00
  20   20   10     F    9   --   9.97002120E+01  9.85658290E+00  3.90962414E-01  7.79449105E+00
  21   21   11     F    9   --   9.29977006E+01  9.74370380E+00 -4.97575177E+00  7.78048547E+00
  22   22   11     F    9   --   9.29977022E+01  9.74370384E+00 -4.97575782E+00  7.78048552E+00
  23   23   12     F    9   --   9.66995892E+01  9.78596535E+00  1.36407049E+01  7.80089538E+00
  24   24   12     F    9   --   9.66995880E+01  9.78596534E+00  1.36407027E+01  7.80089536E+00
  25   25   13     Ga   31  --   4.38636320E+01  8.94845219E+01  8.81557285E+01  1.08014214E+01
  26   26   14     Ga   31  --   4.41582756E+01  8.95101007E+01  1.11060848E+00  1.08264357E+01
  27   27   15     Ga   31  --   4.32986997E+01  8.94962675E+01  5.60872525E+01  1.08129874E+01
  28   28   16     Ga   31  --   4.38810248E+01  8.95000948E+01 -8.71389378E+00  1.08168360E+01
  29   29   17     Rh   45  --   1.09008825E+02  4.25959230E+01 -3.91916525E+00  1.63073800E+01
  30   30   17     Rh   45  --   1.09008826E+02  4.25959232E+01 -3.91916606E+00  1.63073801E+01
  31   31   18     Rh   45  --   1.12905069E+02  4.26268333E+01  4.10075516E+00  1.63182291E+01
  32   32   18     Rh   45  --   1.12905068E+02  4.26268332E+01  4.10075382E+00  1.63182292E+01
  33   33   19     Tl   81  --   1.71312139E+02  7.51021375E+01  5.05223597E-01  1.41091203E+01
  34   34   19     Tl   81  --   1.71312138E+02  7.51021371E+01  5.05222440E-01  1.41091203E+01
  35   35   20     Tl   81  --   1.74037637E+02  7.41208413E+01  5.41912791E+00  1.40939318E+01
  36   36   21     Tl   81  --   1.63685644E+02  8.01378360E+01 -2.38512778E+00  1.42194713E+01
  37   37   22     Tl   81  --   1.86781440E+02  8.04035990E+01 -3.42453298E+00  1.40966178E+01
  38   38   22     Tl   81  --   1.86781443E+02  8.04035996E+01 -3.42453373E+00  1.40966178E+01
  39   39   20     Tl   81  --   1.74037628E+02  7.41208380E+01  5.41916306E+00  1.40939317E+01
  40   40   21     Tl   81  --   1.63685642E+02  8.01378358E+01 -2.38512807E+00  1.42194713E+01
  41    --   --    ??   --  --   5.08486285E-01  6.42068563E-04 -4.23072766E-01  6.46518275E-04
  42    --   --    ??   --  --   5.08486294E-01  6.42068564E-04 -4.23072617E-01  6.46518284E-04
------------------------------------------------------------------------------------------------
  Sum                            4.17331635E+03  1.38256353E+03 -2.29722574E-10  4.08000009E+02
```

The error bar is the root of the sum of the squares of the two changes in each element's mean. It covers the settings and the choice between these two functionals, and not the choice of how to divide space.

| Element | First run (e) | Lighter settings (e) | HSE06 (e) | ± |
| --- | --- | --- | --- | --- |
| Tl | +0.843 | +0.842 | +0.870 | 0.028 |
| Ga | +2.167 | +2.165 | +2.186 | 0.021 |
| Rh | +0.677 | +0.681 | +0.687 | 0.007 |
| F | -0.755 | -0.755 | -0.769 | 0.014 |

Hirshfeld's rule divides space otherwise. It shares the density at each point among the atoms in proportion to their free, neutral densities, and usually gives smaller charges. Here it was applied to the smooth valence density of the first run.

```
* Integrated atomic properties
# Integrable properties 1 to 4
# Id   cp   ncp   Name  Z   mult     Volume            Pop             Lap          electrons
  1    1    1      F    9   --   5.91326168E+01  9.15318851E+00 -2.11566121E+00  7.18631934E+00
  2    2    1      F    9   --   5.91326168E+01  9.15318851E+00 -2.11566121E+00  7.18631934E+00
  3    3    2      F    9   --   5.93064455E+01  9.27159876E+00 -2.10436082E+00  7.22662042E+00
  4    4    2      F    9   --   5.93064455E+01  9.27159876E+00 -2.10436082E+00  7.22662042E+00
  5    5    3      F    9   --   5.67593191E+01  9.18093418E+00 -2.17622707E+00  7.18858210E+00
  6    6    3      F    9   --   5.67593191E+01  9.18093418E+00 -2.17622707E+00  7.18858210E+00
  7    7    4      F    9   --   6.41652787E+01  9.26840967E+00 -1.96572368E+00  7.26872972E+00
  8    8    4      F    9   --   6.41652787E+01  9.26840967E+00 -1.96572368E+00  7.26872972E+00
  9    9    5      F    9   --   6.41347804E+01  9.23275907E+00 -1.97700678E+00  7.24282393E+00
  10   10   5      F    9   --   6.41347804E+01  9.23275907E+00 -1.97700678E+00  7.24282393E+00
  11   11   6      F    9   --   6.07450456E+01  9.23250297E+00 -2.05966973E+00  7.23646777E+00
  12   12   6      F    9   --   6.07450456E+01  9.23250297E+00 -2.05966973E+00  7.23646777E+00
  13   13   7      F    9   --   5.87262636E+01  9.18975443E+00 -2.13586623E+00  7.19554687E+00
  14   14   7      F    9   --   5.87262636E+01  9.18975443E+00 -2.13586623E+00  7.19554687E+00
  15   15   8      F    9   --   5.56713523E+01  9.33027557E+00 -2.18167350E+00  7.20925550E+00
  16   16   8      F    9   --   5.56713523E+01  9.33027557E+00 -2.18167350E+00  7.20925550E+00
  17   17   9      F    9   --   6.40172763E+01  9.21206703E+00 -2.06544387E+00  7.20189655E+00
  18   18   9      F    9   --   6.40172763E+01  9.21206703E+00 -2.06544387E+00  7.20189655E+00
  19   19   10     F    9   --   6.50014536E+01  9.27177734E+00 -1.99516833E+00  7.26003627E+00
  20   20   10     F    9   --   6.50014536E+01  9.27177734E+00 -1.99516833E+00  7.26003627E+00
  21   21   11     F    9   --   6.33832785E+01  9.22741680E+00 -1.96935368E+00  7.24865042E+00
  22   22   11     F    9   --   6.33832785E+01  9.22741680E+00 -1.96935368E+00  7.24865042E+00
  23   23   12     F    9   --   6.42918484E+01  9.27925858E+00 -2.01038117E+00  7.26498026E+00
  24   24   12     F    9   --   6.42918484E+01  9.27925858E+00 -2.01038117E+00  7.26498026E+00
  25   25   13     Ga   31  --   1.26909016E+02  6.34956549E+01  5.77738101E+00  1.25030556E+01
  26   26   14     Ga   31  --   1.14072277E+02  6.35393915E+01  5.71900833E+00  1.25448551E+01
  27   27   15     Ga   31  --   1.12332747E+02  6.35221003E+01  5.68002929E+00  1.25286500E+01
  28   28   16     Ga   31  --   1.21167317E+02  6.35306758E+01  5.75112352E+00  1.25357250E+01
  29   29   17     Rh   45  --   1.32317150E+02  4.32585713E+01  2.35845952E+00  1.68309204E+01
  30   30   17     Rh   45  --   1.32317150E+02  4.32585713E+01  2.35845952E+00  1.68309204E+01
  31   31   18     Rh   45  --   1.40724872E+02  4.32981157E+01  2.28726251E+00  1.68319642E+01
  32   32   18     Rh   45  --   1.40724872E+02  4.32981157E+01  2.28726251E+00  1.68319642E+01
  33   33   19     Tl   81  --   2.07339787E+02  8.56287635E+01  2.19319527E+00  1.46145774E+01
  34   34   19     Tl   81  --   2.07339787E+02  8.56287635E+01  2.19319527E+00  1.46145774E+01
  35   35   20     Tl   81  --   2.14129504E+02  8.15263458E+01  2.32571425E+00  1.46199052E+01
  36   36   21     Tl   81  --   1.94117030E+02  7.51061145E+01  1.88268976E+00  1.47093568E+01
  37   37   22     Tl   81  --   2.25454195E+02  7.60733647E+01  2.24544369E+00  1.46072202E+01
  38   38   22     Tl   81  --   2.25454195E+02  7.60733647E+01  2.24544369E+00  1.46072202E+01
  39   39   20     Tl   81  --   2.14129504E+02  8.15263458E+01  2.32571425E+00  1.46199052E+01
  40   40   21     Tl   81  --   1.94117030E+02  7.51061145E+01  1.88268976E+00  1.47093568E+01
------------------------------------------------------------------------------------------------
  Sum                            4.17331635E+03  1.28557026E+03  7.32203187E-11  4.07999993E+02
```

critic2 took 25.1 s, reading the grids included, with 16 threads (AMD EPYC).

| Element | Valence | Mean N | Hirshfeld charge (e) | Bader charge (e) |
| --- | --- | --- | --- | --- |
| Tl | 15 | 14.638 | +0.362 | +0.843 |
| Ga | 13 | 12.528 | +0.472 | +2.167 |
| Rh | 17 | 16.831 | +0.169 | +0.677 |
| F | 7 | 7.227 | -0.227 | -0.755 |

The nominal charges are oxidation states that were assumed with the composition, and not calculated, so they need not be this structure's. Against them the mean Bader charges are Tl +0.84 for +1 (84%), Ga +2.17 for +1 (217%), Rh +0.68 for +3 (23%) and F -0.76 for -1 (76%).

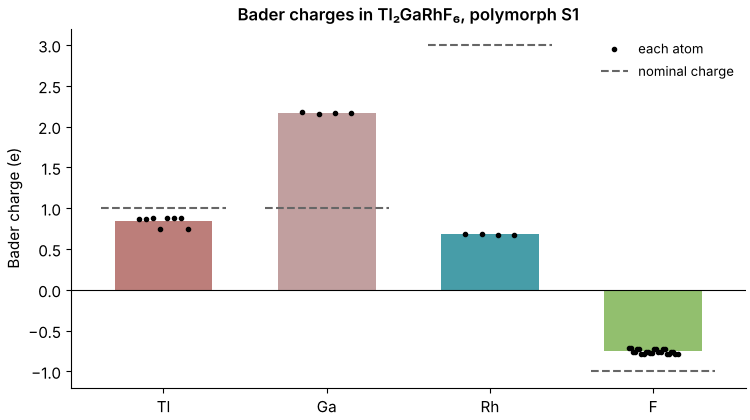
The Bader charge of each atom (dots) and each element's mean (bars), with the assumed nominal charges (dashed).

Neighbours are pairs with no third atom in the sphere that they span, and within 1.2 times either atom's nearest distance, with each distance scaled by the two covalent radii. A contact with under a fifth of the density of the densest one between the same elements is left out, as is one whose line dips twice. Along each pair's straight line the density of all electrons was interpolated, and its least value found. That lies close to the bond critical point of an unbent bond. It is low where closed shells touch, and higher where electrons are shared. Its place divides the distance into two radii.

| Pair | Distance (Å) | In the cell | Least density (e/Å³) | First radius (Å) | Second radius (Å) |
| --- | --- | --- | --- | --- | --- |
| Ga1–F5 | 1.845 | 2 | 0.738 | 0.89 | 0.96 |
| Ga3–F11 | 1.850 | 2 | 0.736 | 0.91 | 0.94 |
| Ga2–F4 | 1.872 | 2 | 0.692 | 0.90 | 0.97 |
| Ga4–F12 | 1.893 | 2 | 0.652 | 0.93 | 0.97 |
| Ga4–F8 | 1.900 | 2 | 0.632 | 0.93 | 0.97 |
| Ga2–F6 | 1.905 | 2 | 0.635 | 0.93 | 0.97 |
| Ga4–F10 | 1.916 | 2 | 0.616 | 0.94 | 0.98 |
| Ga3–F3 | 1.918 | 2 | 0.606 | 0.94 | 0.98 |
| Ga3–F7 | 1.919 | 2 | 0.604 | 0.94 | 0.98 |
| Ga1–F1 | 1.922 | 2 | 0.594 | 0.94 | 0.98 |
| Ga1–F9 | 1.933 | 2 | 0.584 | 0.93 | 1.01 |
| Ga2–F2 | 1.951 | 2 | 0.564 | 0.96 | 1.00 |
| Rh1–Rh2 | 2.519 | 2 | 0.546 | 1.28 | 1.23 |
| Tl3–Rh2 | 2.569 | 2 | 0.519 | 1.31 | 1.26 |
| Tl3–Rh1 | 2.592 | 2 | 0.488 | 1.35 | 1.24 |
| Rh1–F1 | 2.031 | 2 | 0.565 | 1.04 | 1.00 |
| Rh2–F9 | 2.054 | 2 | 0.529 | 1.05 | 1.01 |
| Rh1–F3 | 2.058 | 2 | 0.520 | 1.05 | 1.01 |
| Rh2–F7 | 2.060 | 2 | 0.513 | 1.05 | 1.01 |
| Rh2–F8 | 2.191 | 2 | 0.384 | 1.14 | 1.05 |
| Rh1–F2 | 2.237 | 2 | 0.365 | 1.16 | 1.07 |
| Rh1–F6 | 2.353 | 2 | 0.279 | 1.22 | 1.13 |
| Tl4–F5 | 2.534 | 2 | 0.228 | 1.37 | 1.17 |
| Tl3–F10 | 2.591 | 2 | 0.200 | 1.40 | 1.19 |
| Tl2–F8 | 2.596 | 2 | 0.201 | 1.40 | 1.19 |
| Tl1–F11 | 2.606 | 2 | 0.197 | 1.41 | 1.20 |
| Tl2–F12 | 2.646 | 2 | 0.185 | 1.43 | 1.22 |
| Tl4–F1 | 2.695 | 2 | 0.156 | 1.46 | 1.24 |
| Tl4–F6 | 2.698 | 2 | 0.162 | 1.46 | 1.24 |
| Tl1–F12 | 2.708 | 2 | 0.157 | 1.46 | 1.25 |
| Tl2–F4 | 2.740 | 2 | 0.148 | 1.51 | 1.23 |
| Tl2–F8 | 2.760 | 2 | 0.143 | 1.49 | 1.27 |
| Tl4–F2 | 2.787 | 2 | 0.133 | 1.50 | 1.28 |
| Tl4–F4 | 2.793 | 2 | 0.136 | 1.51 | 1.28 |
| Tl1–F3 | 2.855 | 2 | 0.116 | 1.54 | 1.31 |
| Tl1–F2 | 2.865 | 2 | 0.117 | 1.58 | 1.29 |
| Tl2–Tl4 | 3.432 | 2 | 0.098 | 1.72 | 1.72 |
| Tl1–Tl3 | 3.453 | 2 | 0.088 | 1.73 | 1.73 |
| Tl1–Tl4 | 3.488 | 2 | 0.084 | 1.74 | 1.74 |
| Tl1–Tl2 | 3.608 | 2 | 0.068 | 1.80 | 1.80 |

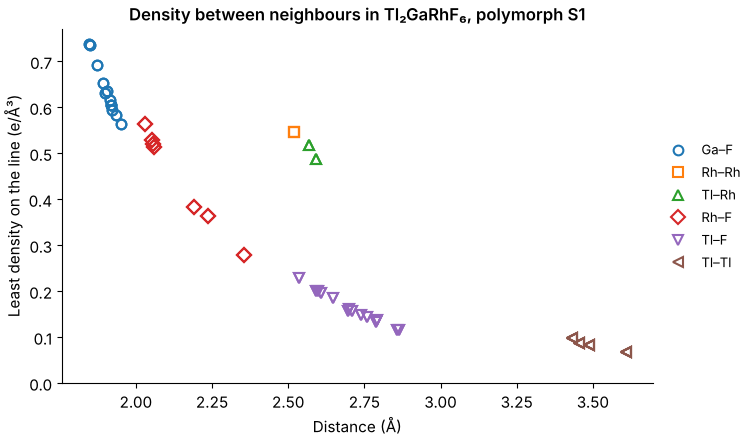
The least electron density on the straight line between each pair of neighbours, against their distance.

This is the density in e/Å³ along the densest contact of each pair of elements, against the share of the way from the first atom to the second.

| Share | Ga–F, 1.85 Å | Rh–Rh, 2.52 Å | Tl–Rh, 2.57 Å | Rh–F, 2.03 Å | Tl–F, 2.53 Å | Tl–Tl, 3.43 Å |
| --- | --- | --- | --- | --- | --- | --- |
| 0.15 | 53 | 14 | 28.6 | 29.7 | 29.7 | 12.4 |
| 0.20 | 25.4 | 8.06 | 12.5 | 12 | 13.1 | 4.31 |
| 0.25 | 10.7 | 4.23 | 5.58 | 7.57 | 6.03 | 1.57 |
| 0.30 | 4.47 | 2.13 | 2.52 | 4.24 | 2.74 | 0.665 |
| 0.35 | 2.05 | 1.18 | 1.28 | 2.2 | 1.31 | 0.322 |
| 0.40 | 1.12 | 0.771 | 0.782 | 1.16 | 0.675 | 0.176 |
| 0.45 | 0.785 | 0.6 | 0.584 | 0.712 | 0.385 | 0.115 |
| 0.50 | 0.745 | 0.547 | 0.52 | 0.569 | 0.258 | 0.0981 |
| 0.55 | 0.878 | 0.576 | 0.549 | 0.612 | 0.229 | 0.118 |
| 0.60 | 1.2 | 0.717 | 0.695 | 0.819 | 0.285 | 0.182 |
| 0.65 | 1.79 | 1.09 | 1.06 | 1.25 | 0.456 | 0.33 |
| 0.70 | 2.76 | 1.99 | 1.94 | 2.02 | 0.846 | 0.672 |
| 0.75 | 4.34 | 4.04 | 3.94 | 3.37 | 1.68 | 1.58 |
| 0.80 | 6.75 | 7.83 | 7.71 | 5.63 | 3.4 | 4.31 |
| 0.85 | 9.96 | 13.9 | 13.5 | 8.94 | 6.67 | 12.4 |

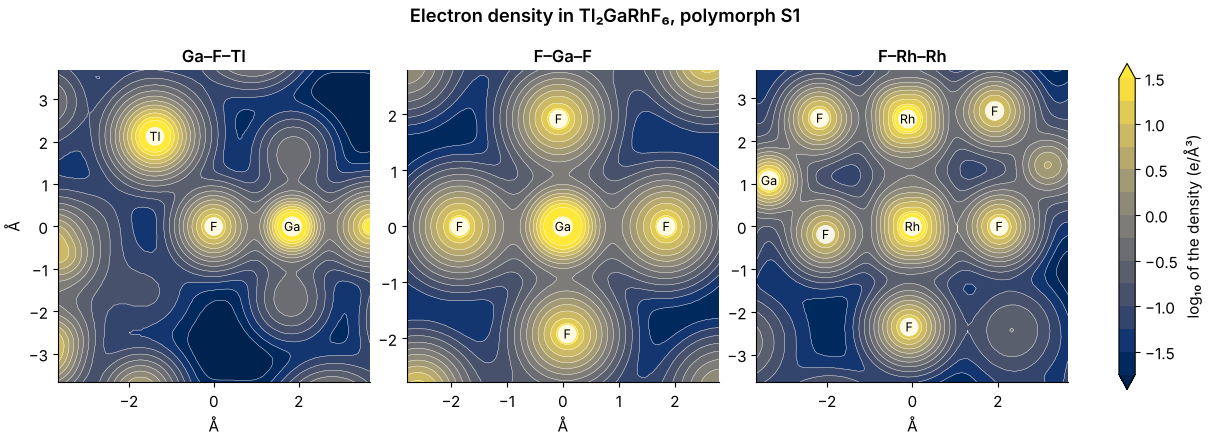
The density of all electrons in planes through Ga–F–Tl, F–Ga–F and F–Rh–Rh, with contours a quarter of a decade apart. Atoms within 0.35 Å of a plane are labelled.

The electron localisation function, ELF, is near 1 where electrons pair, 0.5 in a uniform gas, and near 0 between closed shells. It was found from the smooth valence orbitals on a grid of 36×64×70 points, so it is only qualitative near a nucleus, and means nothing inside the cores. These are its values along the same lines.

| Share | Ga–F | Rh–Rh | Tl–Rh | Rh–F | Tl–F | Tl–Tl |
| --- | --- | --- | --- | --- | --- | --- |
| 0.25 | 0.04 | 0.49 | 0.15 | 0.55 | 0.15 | 0.34 |
| 0.30 | 0.10 | 0.38 | 0.25 | 0.44 | 0.22 | 0.43 |
| 0.35 | 0.15 | 0.31 | 0.37 | 0.28 | 0.32 | 0.39 |
| 0.40 | 0.15 | 0.33 | 0.42 | 0.14 | 0.34 | 0.29 |
| 0.45 | 0.15 | 0.42 | 0.41 | 0.07 | 0.23 | 0.15 |
| 0.50 | 0.22 | 0.45 | 0.39 | 0.08 | 0.10 | 0.10 |
| 0.55 | 0.42 | 0.37 | 0.34 | 0.21 | 0.08 | 0.17 |
| 0.60 | 0.66 | 0.26 | 0.27 | 0.50 | 0.18 | 0.32 |
| 0.65 | 0.79 | 0.24 | 0.27 | 0.75 | 0.46 | 0.40 |
| 0.70 | 0.81 | 0.32 | 0.35 | 0.82 | 0.72 | 0.43 |
| 0.75 | 0.79 | 0.45 | 0.47 | 0.82 | 0.83 | 0.34 |

| Pair | Mean ELF where the density is least |
| --- | --- |
| Ga–F | 0.16 |
| Rh–Rh | 0.45 |
| Tl–Rh | 0.37 |
| Rh–F | 0.08 |
| Tl–F | 0.06 |
| Tl–Tl | 0.08 |

Its maxima above 0.6 that lie over 0.45 Å from every nucleus mark bonding pairs, lone pairs, or the closed outer shell of an anion or a cation. One this close to a heavy atom can lie inside its core. In a void with almost no density the function is unreliable. Those over 0.5 Å beyond the nearest atom's covalent radius aren't listed. This is the highest beside each site.

| Nearest site | ELF | Fractional position | Distance (Å) | Next nearest | Its distance (Å) |
| --- | --- | --- | --- | --- | --- |
| F1 | 0.86 | 0.861 0.688 0.500 | 0.53 | Rh1 | 2.13 |
| F9 | 0.86 | 0.056 0.469 0.686 | 0.52 | Ga1 | 2.18 |
| F7 | 0.86 | 0.778 0.172 0.000 | 0.54 | Ga3 | 2.23 |
| F3 | 0.86 | 0.111 0.984 0.186 | 0.57 | Ga3 | 2.16 |
| F5 | 0.85 | 0.639 0.438 0.486 | 0.56 | Ga1 | 2.05 |
| F2 | 0.85 | 0.194 0.844 0.557 | 0.55 | Ga2 | 2.20 |
| F8 | 0.85 | 0.861 0.438 0.029 | 0.53 | Ga4 | 2.16 |
| F6 | 0.85 | 0.306 0.000 0.386 | 0.56 | Ga2 | 2.22 |
| F12 | 0.85 | 0.528 0.656 0.171 | 0.56 | Ga4 | 2.16 |
| F11 | 0.85 | 0.306 0.141 0.043 | 0.54 | Ga3 | 2.10 |
| F10 | 0.85 | 0.694 0.531 0.857 | 0.57 | Ga4 | 2.10 |
| F4 | 0.85 | 0.861 0.812 0.386 | 0.56 | Ga2 | 2.09 |
| Rh1 | 0.77 | 0.111 0.188 0.371 | 0.63 | F1 | 1.69 |
| Rh2 | 0.77 | 0.861 0.312 0.143 | 0.56 | F7 | 1.71 |

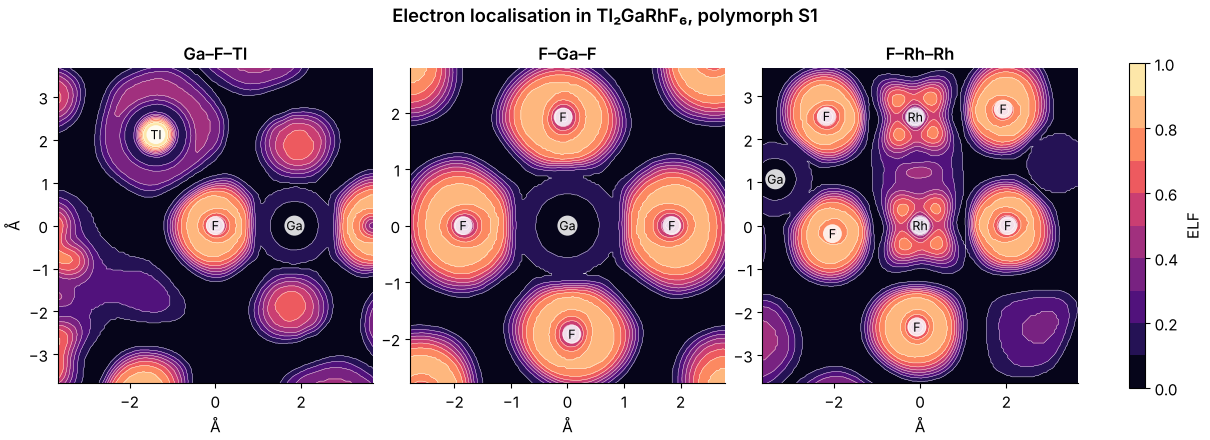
The electron localisation function of the valence electrons in planes through Ga–F–Tl, F–Ga–F and F–Rh–Rh. Atoms within 0.35 Å of a plane are labelled, and values inside their cores mean nothing. Any specks or ragged edges where the density is low are numerical noise.

VASP averages an electron's electrostatic energy in the smooth density over a small sphere round each nucleus. Between atoms of one element, a lower energy tends to bind the core electrons more tightly. It isn't a core level, which also feels exchange and correlation, and the true shape of the atom's own shells inside its sphere. So calculated core levels can split by more or less. These are VASP's values in eV, with the atoms in order of atomic number.

```
 average (electrostatic) potential at core
       1-120.4140       2-120.4140       3-119.8357       4-119.8357       5-120.6837
       6-120.6837       7-119.3115       8-119.3115       9-119.5980      10-119.5980
      11-119.7087      12-119.7087      13-120.4454      14-120.4454      15-120.0951
      16-120.0951      17-120.2347      18-120.2347      19-119.3143      20-119.3143
      21-119.6624      22-119.6624      23-119.4729      24-119.4729      25-118.2617
      26-117.9826      27-118.4176      28-117.9927      29-101.9555      30-101.9555
      31-101.7432      32-101.7432      33 -55.7765      34 -55.7765      35 -55.5598
      36 -55.8108      37 -55.5956      38 -55.5956      39 -55.5598      40 -55.8108
```

| Site | Energy at the core (eV) | Below the element's mean (eV) | Madelung potential of the Bader charges (V) | Of the nominal charges (V) |
| --- | --- | --- | --- | --- |
| Tl1 | -55.776 | +0.09 | -7.26 | -10.05 |
| Tl2 | -55.560 | -0.13 | -8.47 | -12.91 |
| Tl3 | -55.811 | +0.13 | -5.20 | +1.01 |
| Tl4 | -55.596 | -0.09 | -8.09 | -11.94 |
| Ga1 | -118.262 | +0.10 | -23.09 | -17.02 |
| Ga2 | -117.983 | -0.18 | -23.24 | -20.42 |
| Ga3 | -118.418 | +0.25 | -21.97 | -15.83 |
| Ga4 | -117.993 | -0.17 | -24.02 | -21.52 |
| Rh1 | -101.956 | +0.11 | -6.33 | -17.45 |
| Rh2 | -101.743 | -0.11 | -6.78 | -17.48 |
| F1 | -120.414 | +0.52 | +8.18 | +12.25 |
| F2 | -119.836 | -0.06 | +8.36 | +9.76 |
| F3 | -120.684 | +0.79 | +9.56 | +13.39 |
| F4 | -119.311 | -0.59 | +8.56 | +3.93 |
| F5 | -119.598 | -0.30 | +8.63 | +8.62 |
| F6 | -119.709 | -0.19 | +8.55 | +7.72 |
| F7 | -120.445 | +0.55 | +9.00 | +13.17 |
| F8 | -120.095 | +0.20 | +7.70 | +8.18 |
| F9 | -120.235 | +0.34 | +8.07 | +12.13 |
| F10 | -119.314 | -0.58 | +7.70 | +7.92 |
| F11 | -119.662 | -0.24 | +9.35 | +8.79 |
| F12 | -119.473 | -0.43 | +8.41 | +3.86 |

The Madelung potentials are Ewald sums over point charges at the other nuclei. A higher one binds electrons more tightly, but it leaves out the atom's own charge and the shapes of its neighbours, so it need not follow small shifts. Their energy, E = ½ Σ qV, is -5.27 eV per atom with the Bader charges and -7.14 with the nominal ones.
